# The orderings of AgB3PbF12 on framework F3

The nominal charges in AgB3PbF12 are Ag +1, B +3, Pb +2 and F -1. This lists ways in which its elements can be arranged on one framework, each relaxed, atoms and cell together. These energies come from a learned interatomic potential, not from DFT, and are for static structures at zero pressure.

Framework F3 was taken from state S6. In its cell of 34 atoms, Ag and Pb share sites, which gives 6 arrangements. With the shared sites taken as alike it has space group P-1, and 2 symmetry operations map the cell on itself. Symmetry leaves 4 distinct ones, and all were relaxed.

The mean cell, in Å and degrees: a 4.972, b 9.123, c 10.887, α 67.8, β 86.5, γ 88.6
Its other atoms, in fractional coordinates:
B 0.249 0.285 0.988
B 0.754 0.710 0.013
B 0.231 0.991 0.362
B 0.768 0.012 0.635
B 0.786 0.515 0.659
B 0.212 0.488 0.342
F 0.714 0.129 0.516
F 0.023 0.034 0.671
F 0.429 0.985 0.267
F 0.572 0.017 0.730
F 0.956 0.772 0.915
F 0.518 0.698 0.960
F 0.480 0.302 0.043
F 0.043 0.228 0.085
F 0.049 0.554 0.631
F 0.641 0.597 0.552
F 0.349 0.401 0.452
F 0.324 0.458 0.236
F 0.682 0.547 0.764
F 0.771 0.352 0.686
F 0.236 0.141 0.366
F 0.946 0.449 0.364
F 0.179 0.430 0.897
F 0.291 0.185 0.924
F 0.827 0.561 0.097
F 0.720 0.803 0.084
F 0.231 0.649 0.319
F 0.285 0.876 0.482
F 0.762 0.864 0.627
F 0.977 0.966 0.326
The shared sites:
1 0.272 0.247 0.690
2 0.724 0.753 0.315
3 0.716 0.276 0.241
4 0.284 0.725 0.761

Each line gives the elements on the shared sites in that order, the space group before relaxing if it isn't P1, the number of arrangements that symmetry makes the same as this one, the relaxed volume in Å³/atom, and the energy in meV per atom above the lowest state of AgB3PbF12 that the search found. 

Ag Ag Pb Pb, P-1, ×1, 13.60, +4.4
Pb Ag Pb Ag, ×2, 13.36, +18.3
Pb Pb Ag Ag, P-1, ×1, 12.56, +18.1
Pb Ag Ag Pb, ×2, 12.94, +18.3

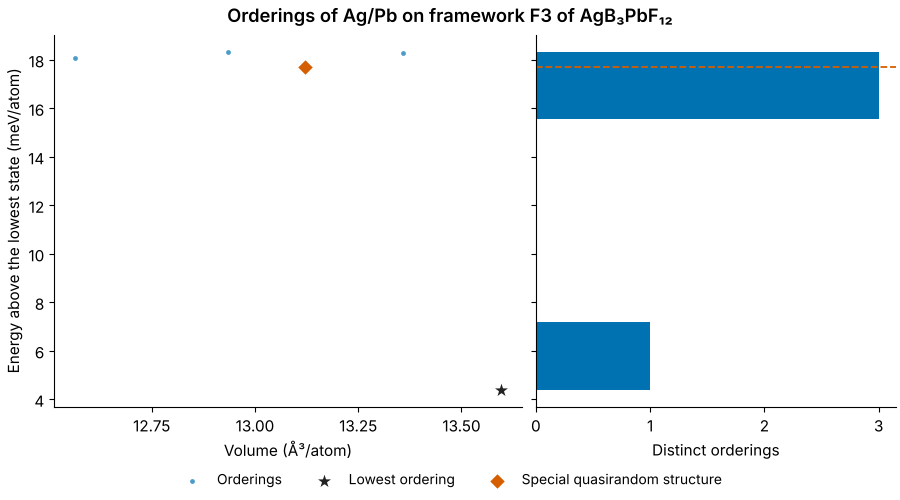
The 4 distinct orderings of Ag/Pb in the 34-atom cell of framework F3 lie from +4.4 to +18.3 meV/atom once relaxed. The special quasirandom structure lies at +17.7. The mean over all arrangements is +15.9.
